# The vibrations of NaB4SbF16

The nominal charges in NaB4SbF16 are Na +1, B +3, Sb +3 and F -1. These are the harmonic vibrations of its low states, in a learned interatomic potential.

## S1, at 0.0 meV/atom

Harmonic phonons, in a supercell of 88 atoms: the mean frequency is 13.03 THz and the highest 39.56 THz.
This small supercell only interpolates most wave vectors, so imaginary modes in it are weak evidence of instability. They came out at q = (0.5, 0, 0), 2.40i THz (its cell is too large to follow); q = (0.5, 0, 0.5), 2.32i THz (its cell is too large to follow); q = (0, 0.5, 0), 1.58i THz (its cell is too large to follow); q = (0, 0, 0.5), 1.52i THz (its cell is too large to follow).
On the mesh, 2.3% of the modes came out below 0.3i THz. Imaginary modes count as real in what follows.
The zero-point energy is 81.1 meV/atom. The vibrational free energy is 43.2 meV/atom at 300 K and -181.8 at 900 K, with entropies of 2.79 and 5.55 k per atom.

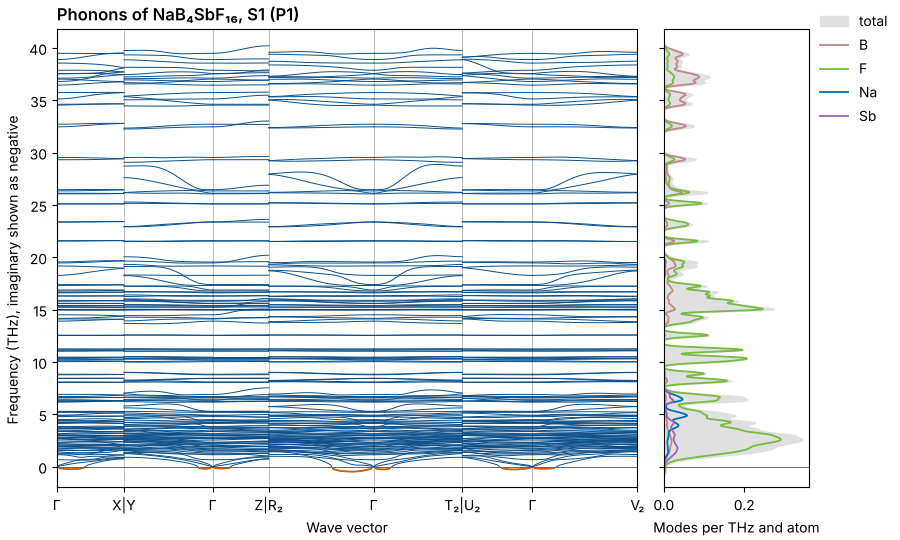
The phonon dispersion of S1, the lowest state, and its density of states by element, from finite displacements in a supercell of 704 atoms in the learned potential, with no splitting of longitudinal and transverse optical modes at Γ. A branch dips to 0.47i THz, but only where it is interpolated: at the wave vectors that the supercell holds, none is imaginary. The search's smaller supercell had given 2.40i THz at q = (0.5, 0, 0), which this one doesn't bear out. The top tenth of the frequency range, which ends near 40.2 THz, is 77% B and 23% F by kinetic energy, and the lowest 15% of the modes are 78% F.

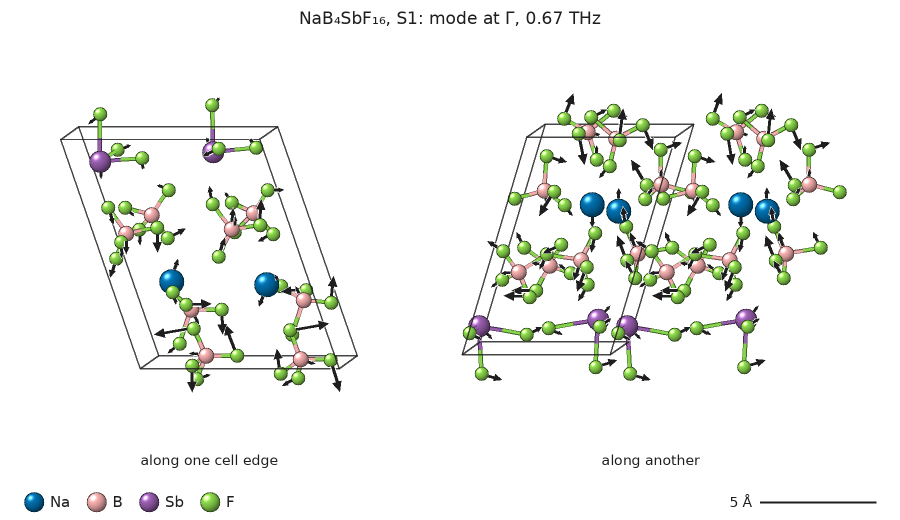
The lowest optical mode at Γ, in S1: 0.67 THz (22 cm⁻¹). By kinetic energy it is 86% F. The arrows give the atoms' displacements, much enlarged and seen along two edges of the cell. Those under 15% of the largest are left out.

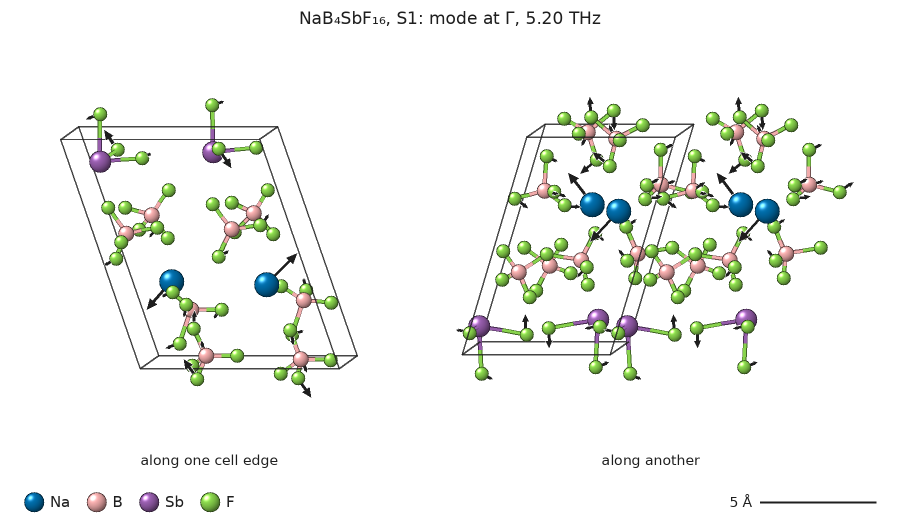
The mode at Γ in which Na carries most of the motion, in S1: 5.20 THz (173 cm⁻¹). By kinetic energy it is 51% Na and 45% F. The arrows give the atoms' displacements, much enlarged and seen along two edges of the cell. Those under 15% of the largest are left out.

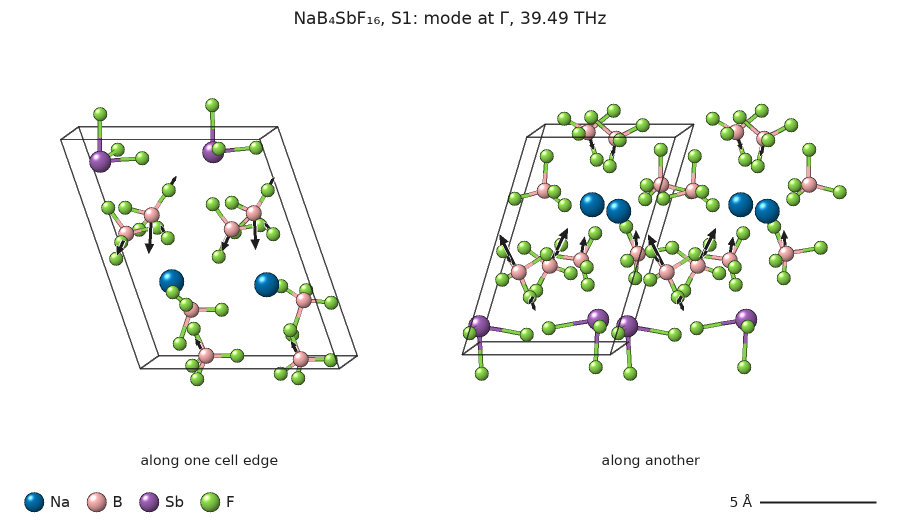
The highest mode at Γ, in S1: 39.49 THz (1317 cm⁻¹). By kinetic energy it is 78% B and 22% F. The arrows give the atoms' displacements, much enlarged and seen along two edges of the cell. Those under 15% of the largest are left out.

## S2, at +1.0 meV/atom

Harmonic phonons, in a supercell of 88 atoms: the mean frequency is 13.03 THz and the highest 39.62 THz.
This small supercell only interpolates most wave vectors, so imaginary modes in it are weak evidence of instability. They came out at q = (0.5, 0, 0), 2.27i THz (its cell is too large to follow); q = (0.5, 0, 0.5), 2.23i THz (its cell is too large to follow); q = (0, 0.5, 0), 1.99i THz (its cell is too large to follow); q = (0, 0.5, 0.5), 1.81i THz (its cell is too large to follow).
On the mesh, 2.3% of the modes came out below 0.3i THz. Imaginary modes count as real in what follows.
The zero-point energy is 81.2 meV/atom. The vibrational free energy is 42.9 meV/atom at 300 K and -182.6 at 900 K, with entropies of 2.80 and 5.56 k per atom.

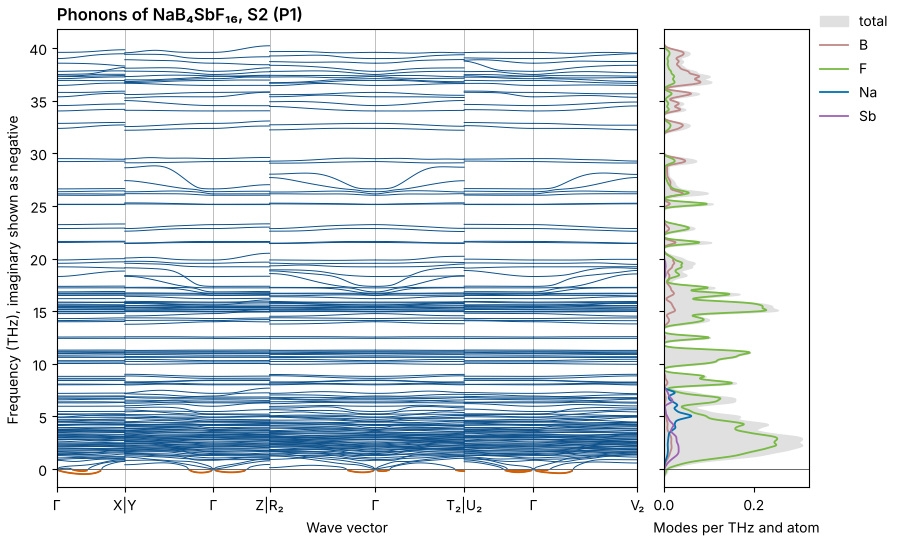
The phonon dispersion of S2, at +1.0 meV/atom, and its density of states by element, from finite displacements in a supercell of 704 atoms in the learned potential, with no splitting of longitudinal and transverse optical modes at Γ. The softest mode is 0.48i THz, too little to call it unstable. The top tenth of the frequency range, which ends near 40.2 THz, is 77% B and 23% F by kinetic energy, and the lowest 15% of the modes are 79% F.

## S3, at +2.0 meV/atom

Harmonic phonons, in a supercell of 88 atoms: the mean frequency is 13.10 THz and the highest 39.37 THz.
This small supercell only interpolates most wave vectors, so imaginary modes in it are weak evidence of instability. They came out at q = (0.5, 0, 0), 1.35i THz (its cell is too large to follow); q = (0, 0.5, 0), 1.20i THz (its cell is too large to follow); q = (0, 0, 0.5), 1.07i THz (its cell is too large to follow); q = (0.5, 0.5, 0), 1.04i THz (its cell is too large to follow).
On the mesh, 1.6% of the modes came out below 0.3i THz. Imaginary modes count as real in what follows.
The zero-point energy is 81.4 meV/atom. The vibrational free energy is 43.4 meV/atom at 300 K and -181.3 at 900 K, with entropies of 2.78 and 5.54 k per atom.

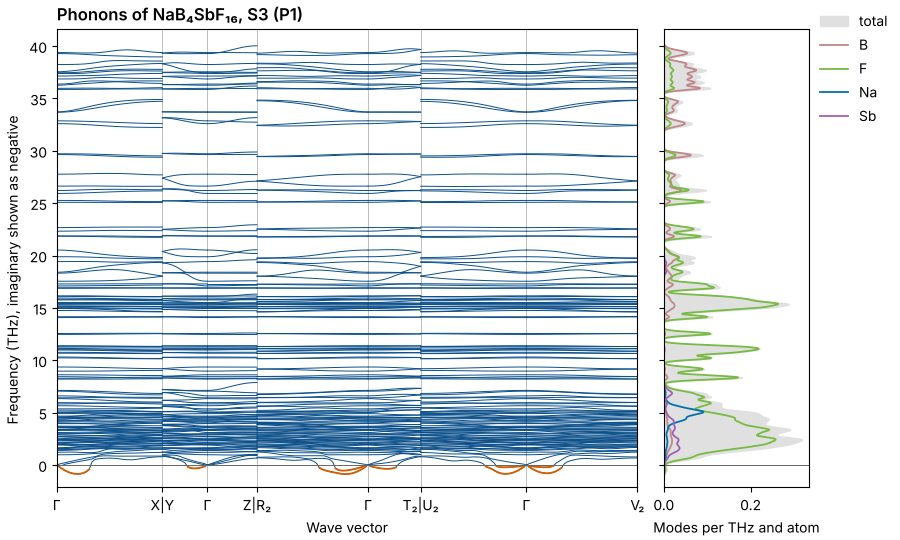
The phonon dispersion of S3, at +2.0 meV/atom, and its density of states by element, from finite displacements in a supercell of 704 atoms in the learned potential, with no splitting of longitudinal and transverse optical modes at Γ. A branch dips to 0.87i THz, but only where it is interpolated: at the wave vectors that the supercell holds, none is imaginary. The search's smaller supercell had given 1.35i THz at q = (0.5, 0, 0), which this one doesn't bear out. The top tenth of the frequency range, which ends near 40.0 THz, is 77% B and 23% F by kinetic energy, and the lowest 15% of the modes are 78% F.
